# The orderings of K2Ca2Ge3F18 on framework F3

The nominal charges in K2Ca2Ge3F18 are K +1, Ca +2, Ge +4 and F -1. This lists ways in which its elements can be arranged on one framework, each relaxed, atoms and cell together. These energies come from a learned interatomic potential, not from DFT, and are for static structures at zero pressure.

Framework F3 was taken from state S11. In its cell of 50 atoms, K and Ca share sites, which gives 70 arrangements. With the shared sites taken as alike it has space group P21/c, and 4 symmetry operations map the cell on itself. Symmetry leaves 22 distinct ones, and all were relaxed. In 12 the atoms left the framework as they relaxed.

The mean cell, in Å and degrees: a 4.767, b 9.458, c 15.791, α 89.9, β 96.7, γ 90.3
Its other atoms, in fractional coordinates:
Ge 0.064 0.810 0.420
Ge 0.025 0.205 0.914
Ge 0.956 0.309 0.581
Ge 0.938 0.691 0.080
Ge 0.991 0.735 0.757
Ge 0.019 0.251 0.247
F 0.745 0.247 0.159
F 0.805 0.066 0.935
F 0.295 0.257 0.333
F 0.730 0.355 0.488
F 0.257 0.722 0.844
F 0.707 0.642 0.990
F 0.296 0.861 0.512
F 0.727 0.741 0.669
F 0.748 0.565 0.137
F 0.746 0.422 0.637
F 0.796 0.249 0.822
F 0.262 0.925 0.360
F 0.692 0.821 0.101
F 0.106 0.814 0.020
F 0.889 0.696 0.484
F 0.304 0.672 0.406
F 0.837 0.319 0.975
F 0.264 0.170 0.006
F 0.728 0.170 0.597
F 0.148 0.199 0.522
F 0.254 0.347 0.895
F 0.174 0.268 0.677
F 0.157 0.734 0.174
F 0.844 0.758 0.328
F 0.808 0.145 0.309
F 0.158 0.095 0.208
F 0.883 0.407 0.286
F 0.233 0.357 0.185
F 0.207 0.626 0.698
F 0.146 0.888 0.720
F 0.834 0.580 0.793
F 0.781 0.842 0.817
F 0.224 0.094 0.857
F 0.835 0.948 0.438
F 0.175 0.559 0.057
F 0.180 0.449 0.564
The shared sites:
1 0.573 0.031 0.714
2 0.580 0.948 0.223
3 0.438 0.443 0.777
4 0.448 0.546 0.284
5 0.518 0.618 0.555
6 0.500 0.384 0.058
7 0.502 0.122 0.443
8 0.474 0.882 0.942

Each line gives the elements on the shared sites in that order, the space group before relaxing if it isn't P1, the number of arrangements that symmetry makes the same as this one, the relaxed volume in Å³/atom, and the energy in meV per atom above the lowest state of K2Ca2Ge3F18 that the search found. 

Ca K Ca K Ca K K Ca, P-1, ×2, 14.28, +45.5
K Ca Ca K Ca K Ca K, P21, ×2, 14.29, +28.4
Ca Ca K K Ca Ca K K, Pc, ×2, 13.93, 0.0, left the framework
K K K K Ca Ca Ca Ca, P21/c, ×1, 14.18, +12.1
Ca K K Ca K Ca Ca K, ×4, 14.20, +21.4
K K Ca Ca K Ca Ca K, ×4, 14.09, +23.3, left the framework
Ca K Ca Ca Ca K K K, ×4, 14.68, +37.9
Ca Ca Ca Ca K K K K, P21/c, ×1, 15.14, +33.0, left the framework
K K K Ca Ca Ca Ca K, ×4, 14.26, +21.2, left the framework
Ca K Ca K Ca K Ca K, ×4, 14.23, +30.4, left the framework
Ca Ca Ca K K K Ca K, ×4, 14.34, +29.8, left the framework
Ca K Ca K Ca Ca K K, ×4, 14.21, +31.7, left the framework
Ca K K Ca Ca Ca K K, ×4, 14.05, +16.8
K K Ca Ca Ca Ca K K, Pc, ×2, 14.06, +29.7
Ca K K Ca Ca K Ca K, P21, ×2, 14.07, +15.4, left the framework
K K Ca Ca Ca K Ca K, ×4, 14.17, +21.4, left the framework
K K Ca K Ca Ca Ca K, ×4, 14.18, +24.0
Ca K K K Ca Ca Ca K, ×4, 14.01, +19.3, left the framework
Ca Ca Ca K Ca K K K, ×4, 14.59, +33.1
K K Ca K Ca K Ca Ca, ×4, 14.15, +19.0
Ca K Ca K K Ca Ca K, P-1, ×2, 14.07, +28.0, left the framework
Ca K Ca Ca K K Ca K, ×4, 14.35, +22.2, left the framework

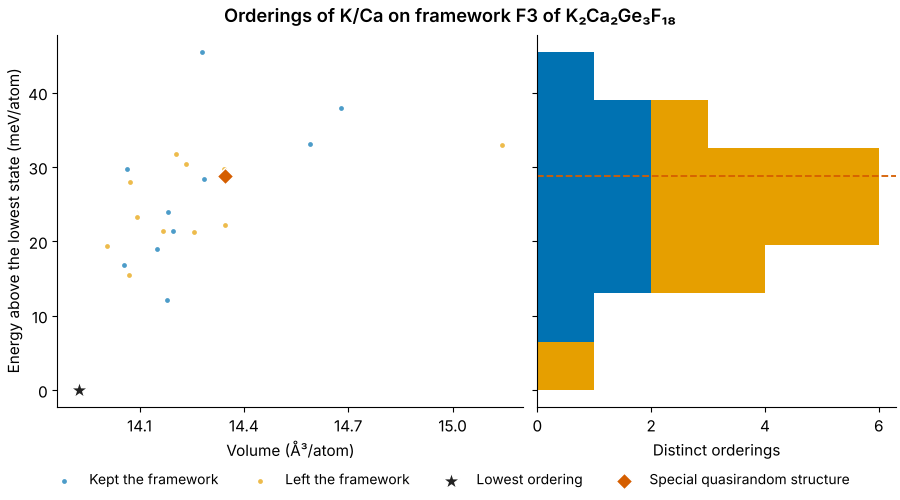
The 22 distinct orderings of K/Ca in the 50-atom cell of framework F3 lie from 0.0 to +45.5 meV/atom once relaxed. The special quasirandom structure lies at +28.7. The mean over all arrangements is +24.9. In 12 the atoms left the framework.
